# Compression and biaxial strain: SiMo3H22, polymorph S41

The nominal charges in SiMo3H22 are Si +4, Mo +6 and H -1.

## Compression and biaxial strain of SiMo3H22, polymorph S41

The elastic constants hold for small strains. These calculations go further, to see how the crystal stiffens under pressure, which of its bonds give way, and what it would cost to hold it to a substrate.

### The set-up

The settings and the unstrained structure are those of the elastic constants: VASP with plane waves up to 600 eV and r²SCAN+rVV10, in a cell of 52 atoms with a 10×10×1 k-mesh. In this calculation the cell at rest has no gap, so every cell's levels are filled by linear tetrahedra, whether or not its distortion opens one. There is no spin polarisation or spin–orbit coupling. Normal stresses first have the finite basis's offset taken off, which the strained cells put at 0.406 GPa, with tension positive, times the unstrained volume over the cell's own. The unstrained cell keeps a stress of 0.006 0.005 0.005 0.002 -0.002 -0.002 GPa, with tension positive and in the order xx, yy, zz, yz, xz, xy. All pressures, stresses and energies here are counted from the unstrained cell's. A relaxation starts from a guess in the open learned potential PET-OMat, as far as that stays near the start, and DFT takes it to forces under 10 meV/Å, or 20 after eight points. One that doesn't get there may end by repeating its best geometry. For each point the listings have VASP's last cycle, its energy in eV and its stress, and then the largest force. The stress is in kbar, in the order xx, yy, zz, xy, yz, zx, and is positive in compression, so a tenth of the mean of the first three is a pressure in GPa. The unstrained cell's last point was:

```
DAV:  14    -0.326512005840E+03    0.54406E-08   -0.49118E-08  8580   0.102E-03
   1 F= -.32651201E+03 E0= -.32651201E+03  d E =0.000000E+00
  in kB      -4.11740    -4.11574    -4.11710     0.01556    -0.02336     0.01690
```

The last point's cell, and its atoms' positions in Å and forces in eV/Å, follow. The atoms are in the order 44 H, 2 Si and 6 Mo.

```
  volume of cell :      647.75
      direct lattice vectors                 reciprocal lattice vectors
     4.074338400  0.000946400 -0.002124000     0.245445158 -0.000010957  0.012534303
     0.000539200  4.074103500 -0.006997100    -0.000051016  0.245472555  0.011514580
    -1.993108300 -1.831094700 39.027198200     0.000013349  0.000044010  0.025625903

 POSITION                                       TOTAL-FORCE (eV/Angst)
 -----------------------------------------------------------------------------------
     -0.45980     -1.32009     38.93823        -0.000157     -0.000068     -0.000123
      1.57738      0.71691     38.93364         0.000184      0.000169     -0.000113
      1.53461      2.55149      2.08929        -0.000008     -0.000053     -0.000049
     -0.46119     -1.33605     35.17019         0.000561      0.000245     -0.000174
      3.57298      2.55325      3.67478         0.000063     -0.000009     -0.000379
      1.57590     -1.32355     36.75647         0.000500     -0.000265      0.000144
      1.57439      0.71533     35.16575        -0.000799     -0.000144     -0.000207
      1.53409      0.51726      3.67936        -0.000024      0.000057     -0.000363
      1.59909      2.81753     12.43935        -0.000361     -0.000978     -0.000207
     -0.51258      0.98954     21.09637         0.001335      0.001921     -0.000301
      3.03662      0.42832     17.83299        -0.000033     -0.000224     -0.000312
      1.16099     -1.02798     23.04018        -0.000584      0.001041      0.000281
      1.02175      2.98662     19.60378        -0.000981      0.001315     -0.000288
      1.05913      2.68306     12.93212         0.000462      0.001159      0.000032
     -0.96010      0.43908     21.31820        -0.001723     -0.001809      0.000295
      1.51942      2.45509     19.45412         0.001071     -0.001573     -0.000876
      1.50611      2.49221     22.67685         0.000903     -0.002105      0.000835
     -0.50038      0.94057     17.85790         0.000449      0.000537      0.000134
     -0.77651      0.43092     24.75987         0.000406     -0.000498     -0.000041
      1.53041      2.47428     16.06464         0.000056      0.000778     -0.000475
      1.13120      2.38671      9.36938         0.000851      0.001095     -0.000246
      1.49395      2.47752     25.98584         0.000006      0.000585      0.000980
      3.04111      0.56936     14.23450         0.000208      0.000353      0.000097
      1.47820     -1.01670     29.82196        -0.000064     -0.000326     -0.000389
     -0.52878      1.00825     27.65376         0.000473     -0.000254      0.001271
      3.14241      0.82070     10.82156        -0.000247     -0.000724     -0.000378
      1.79784      2.80826      5.77952        -0.001296     -0.000305      0.000356
      1.34601     -1.02985     26.45085         0.000238     -0.000157     -0.000731
     -0.49784      0.86360     14.65927         0.000353     -0.000847      0.000110
      1.63580     -1.10872     33.34399        -0.001131     -0.000027     -0.000959
      1.68757      2.85387      9.21050        -0.000487     -0.000820      0.000409
     -0.51601      0.50736     31.44554        -0.000078      0.000170     -0.000425
      3.19342      0.80334      7.63716         0.000639     -0.000591     -0.000018
      1.53192      2.49452     29.33207         0.000057      0.000006      0.000493
      1.25579      2.29874      5.83034         0.000209      0.000704      0.000124
     -0.62582      0.43518     28.11742        -0.000070      0.000204     -0.000205
     -0.37816      0.44740     11.15130        -0.000106      0.001104      0.000821
      1.49434      2.46007     32.80753        -0.000205      0.000624     -0.000230
      0.97007      2.94022     16.21137         0.000800     -0.000815      0.001141
     -0.48984      0.99550     30.88464        -0.000280     -0.000807      0.000226
     -0.34623      0.31048      7.79896        -0.000820      0.000705      0.000607
     -0.54845      0.99093     24.32748         0.000306      0.000541      0.000433
      3.57242      0.51890      4.96357         0.000074      0.000028     -0.000631
     -0.46334      0.70380     33.88201        -0.000006      0.000148      0.000187
     -0.46119      0.71278     35.36488         0.000397     -0.000600     -0.001511
      3.57238      0.51741      3.47941        -0.000002     -0.000117      0.000975
      1.53346      2.54785      0.04935        -0.000934      0.000456      0.000405
      1.53420      0.51412      1.94464        -0.000301     -0.000035     -0.001057
      1.57626      0.71352     36.90028         0.001524      0.000513      0.000497
      3.57168      2.55150      1.94009        -0.000509      0.000378     -0.001573
     -0.46110     -1.32402     36.90479        -0.001023     -0.000512      0.000975
      1.57711     -1.32054     38.79585         0.000103     -0.000174      0.000429
 -----------------------------------------------------------------------------------
    total drift:                               -0.000090      0.000412     -0.009800
```

### As a strained film

The (0 0 1) planes are the lattice's most widely spaced, with the normal (0.00, 0.00, 1.00), and are the one orientation tried for a film. That plane is stretched or squeezed equally in all directions, as a substrate would hold it, with a positive misfit for a stretch, while the atoms, the thickness and the tilt of the cell's third axis relax. The cell is bulk crystal, with no surface or interface.

At a misfit of -2.0% the points were:

```
point 1
DAV:  27    -0.326276264533E+03    0.16548E-05   -0.60368E-07 11475   0.416E-03
   1 F= -.32627626E+03 E0= -.32627626E+03  d E =0.000000E+00
  in kB      25.84784    26.80743    13.08459     0.43813    -0.08441    -0.59685
  largest force 556.2 meV/Å
point 2
DAV:  28    -0.326392850516E+03    0.15195E-05   -0.41898E-06 13440   0.522E-03
   1 F= -.32639285E+03 E0= -.32639285E+03  d E =0.000000E+00
  in kB      11.86980    11.89660    -3.34903     0.23165    -0.06988    -0.00406
  largest force 76.9 meV/Å
point 3
DAV:  11    -0.326393987498E+03    0.68337E-06   -0.14751E-06  9690   0.707E-03
   1 F= -.32639399E+03 E0= -.32639399E+03  d E =0.000000E+00
  in kB      11.25814    11.25337    -4.18823     0.23285    -0.04321     0.01256
  largest force 11.3 meV/Å
point 4
DAV:   8    -0.326394118419E+03    0.92189E-06   -0.48306E-06 11640   0.107E-02
   1 F= -.32639412E+03 E0= -.32639412E+03  d E =0.000000E+00
  in kB      11.26950    11.27271    -4.11137     0.23252    -0.05868     0.01868
  largest force 5.8 meV/Å
```

The last point's cell, positions and forces are:

```
  volume of cell :      628.55
      direct lattice vectors                 reciprocal lattice vectors
     3.992852018  0.000928877 -0.001279875     0.250451511 -0.000011513  0.012352108
     0.000528330  3.992621170 -0.006990916    -0.000054619  0.250481983  0.011391924
    -1.944794451 -1.793746799 39.431005528     0.000008120  0.000044409  0.025363174

 POSITION                                       TOTAL-FORCE (eV/Angst)
 -----------------------------------------------------------------------------------
     -0.44303     -1.29312     39.34442        -0.000023      0.000316     -0.000150
      1.55353      0.70373     39.34027        -0.000320     -0.000227     -0.000193
      1.50258      2.50096      2.15680         0.000249     -0.000058     -0.000879
     -0.44319     -1.30232     35.52076        -0.000333     -0.002362     -0.000314
      3.49965      2.50323      3.73238         0.000280      0.000359     -0.000410
      1.55247     -1.29686     37.09705        -0.000126      0.000923      0.001003
      1.54965      0.70004     35.51677         0.001248      0.001268     -0.000292
      1.50207      0.50765      3.73656        -0.000227      0.000134     -0.000361
      1.57171      2.75899     12.56284        -0.000070     -0.001076      0.000134
     -0.49408      0.97464     21.31744        -0.001228     -0.001398      0.000673
      2.97627      0.41461     18.01674         0.002018      0.001626     -0.000313
      1.14628     -1.01042     23.28776         0.000702     -0.000301     -0.001951
      1.00143      2.93153     19.80420         0.001791     -0.001469     -0.001452
      1.03907      2.63060     13.06522         0.000305      0.000981     -0.000734
     -0.94073      0.42534     21.54446         0.001254      0.001009     -0.001652
      1.49838      2.39997     19.65140        -0.001494      0.001433      0.000510
      1.48893      2.43027     22.91876        -0.000480     -0.000010      0.001439
     -0.47943      0.92726     18.04152        -0.001518     -0.001408     -0.000045
     -0.74948      0.42024     25.01810         0.000661     -0.000054     -0.000884
      1.51533      2.42208     16.23652        -0.001151      0.001627     -0.000567
      1.10548      2.33724      9.46947         0.000865      0.001435     -0.000632
      1.47167      2.42866     26.25088        -0.000134     -0.000166      0.000327
      2.98531      0.55345     14.38008         0.000470      0.000801      0.000303
      1.45388     -0.99841     30.12159         0.000118     -0.000494     -0.000966
     -0.50927      0.99211     27.94029         0.000081     -0.000068      0.000423
      3.07424      0.80809     10.92374         0.001243     -0.001512     -0.000170
      1.76113      2.76030      5.88313        -0.001589     -0.001007      0.000399
      1.32639     -1.00275     26.72354         0.000487      0.000201     -0.000649
     -0.47683      0.84231     14.81367         0.000050     -0.000840     -0.000884
      1.60586     -1.07597     33.63381         0.000262      0.001410     -0.002058
      1.66168      2.80296      9.30554        -0.000866     -0.001118      0.000863
     -0.50425      0.49035     31.76476         0.000120     -0.000667     -0.000349
      3.12735      0.79208      7.71757         0.000966     -0.000831      0.000104
      1.50668      2.43933     29.62234        -0.000204     -0.000142     -0.000238
      1.21784      2.25192      5.93328         0.001258      0.000728     -0.000207
     -0.60577      0.42574     28.41232         0.000149     -0.000005     -0.000810
     -0.36651      0.44183     11.26342        -0.001484      0.001996     -0.000520
      1.46582      2.41183     33.09658        -0.000181     -0.001376      0.001382
      0.95535      2.88657     16.38959         0.001899     -0.001708      0.000145
     -0.47843      0.97136     31.19759        -0.000222      0.000062      0.000617
     -0.33144      0.29986      7.88306        -0.000821      0.001057     -0.000476
     -0.52545      0.97591     24.57796        -0.000240     -0.000048      0.000546
      3.49882      0.50945      5.05394        -0.000096      0.000092     -0.000448
     -0.44637      0.69134     34.19975         0.000056      0.000005      0.000198
     -0.44360      0.69827     35.68253        -0.000105      0.001314     -0.005550
      3.49911      0.50772      3.56995        -0.000170      0.000075      0.002443
      1.50185      2.49718      0.03763        -0.000069     -0.001008      0.004174
      1.50214      0.50437      1.99727        -0.000653     -0.000099     -0.001286
      1.55288      0.69984     37.25588        -0.001779     -0.001160      0.004642
      3.49893      2.50112      1.99311        -0.000561     -0.000890     -0.001067
     -0.44389     -1.29677     37.25992         0.000217      0.002204      0.005393
      1.55324     -1.29300     39.21542        -0.000610      0.000450      0.000792
 -----------------------------------------------------------------------------------
    total drift:                               -0.000452     -0.000703      0.010473
```

At a misfit of +2.0% the points were:

```
point 1
DAV:  40    -0.326295263450E+03   -0.20990E-05   -0.65482E-06 12345   0.137E-02
   1 F= -.32629526E+03 E0= -.32629526E+03  d E =0.000000E+00
  in kB     -28.72403   -29.61546   -18.86496    -0.39793     0.03562     0.54822
  largest force 506.5 meV/Å
point 2
DAV:  27    -0.326405739264E+03   -0.63175E-06   -0.55634E-06 12990   0.519E-03
   1 F= -.32640574E+03 E0= -.32640574E+03  d E =0.000000E+00
  in kB     -15.72721   -15.70134    -3.43940    -0.03997    -0.07927     0.02182
  largest force 43.5 meV/Å
point 3
DAV:   9    -0.326406322827E+03    0.33165E-06   -0.14215E-05 13785   0.224E-02
   1 F= -.32640632E+03 E0= -.32640632E+03  d E =0.000000E+00
  in kB     -16.29657   -16.28825    -4.13044    -0.02579     0.16812    -0.07626
  largest force 23.6 meV/Å
point 4
DAV:   7    -0.326406421170E+03    0.12439E-05   -0.18719E-05 18630   0.231E-02
   1 F= -.32640642E+03 E0= -.32640642E+03  d E =0.000000E+00
  in kB     -16.44178   -16.45460    -4.24843    -0.02715    -0.19063     0.13089
  largest force 13.1 meV/Å
point 5
DAV:   8    -0.326406611227E+03   -0.96905E-06   -0.61478E-06  9450   0.126E-02
   1 F= -.32640661E+03 E0= -.32640661E+03  d E =0.000000E+00
  in kB     -16.30884   -16.31916    -4.05198    -0.03155     0.00375     0.03320
  largest force 12.0 meV/Å
point 6
DAV:   8    -0.326406733181E+03    0.20667E-05   -0.41312E-06 12090   0.114E-02
   1 F= -.32640673E+03 E0= -.32640673E+03  d E =0.000000E+00
  in kB     -16.11728   -16.12817    -3.77858    -0.02906     0.03206     0.03036
  largest force 12.6 meV/Å
point 7
DAV:  20    -0.326406600132E+03    0.19277E-05   -0.33992E-06 13095   0.621E-03
   1 F= -.32640660E+03 E0= -.32640660E+03  d E =0.000000E+00
  in kB     -16.10671   -16.14455    -3.97750    -0.01007     0.04931    -0.04081
  largest force 44.1 meV/Å
point 8
DAV:  22    -0.326406480150E+03    0.14856E-05   -0.43674E-06 12990   0.767E-03
   1 F= -.32640648E+03 E0= -.32640648E+03  d E =0.000000E+00
  in kB     -16.04315   -16.09488    -3.96370     0.00349     0.07536    -0.01879
  largest force 41.0 meV/Å
point 9
DAV:  17    -0.326406362383E+03    0.21191E-05   -0.19469E-06 13725   0.569E-03
   1 F= -.32640636E+03 E0= -.32640636E+03  d E =0.000000E+00
  in kB     -16.23014   -16.08621    -4.11515    -0.02383    -0.00569     0.17840
  largest force 97.6 meV/Å
point 10
DAV:   8    -0.326406322188E+03    0.91646E-07   -0.67928E-06 14175   0.115E-02
   1 F= -.32640632E+03 E0= -.32640632E+03  d E =0.000000E+00
  in kB     -16.10166   -16.17365    -4.07052    -0.05233    -0.19735    -0.04537
  largest force 96.0 meV/Å
point 11
DAV:   8    -0.326406435551E+03   -0.75273E-06   -0.10253E-05 14805   0.157E-02
   1 F= -.32640644E+03 E0= -.32640644E+03  d E =0.000000E+00
  in kB     -16.08319   -16.17113    -3.96081    -0.00687     0.06711    -0.06433
  largest force 52.0 meV/Å
point 12
DAV:   8    -0.326406367237E+03   -0.70891E-07   -0.87894E-06 13935   0.142E-02
   1 F= -.32640637E+03 E0= -.32640637E+03  d E =0.000000E+00
  in kB     -15.85688   -15.80530    -3.70629    -0.04631     0.10510     0.05962
  largest force 77.3 meV/Å
point 13
DAV:  25    -0.326406162791E+03    0.38041E-06   -0.68258E-06 12765   0.696E-03
   1 F= -.32640616E+03 E0= -.32640616E+03  d E =0.000000E+00
  in kB     -16.16703   -16.09246    -4.19808     0.00876     0.01119     0.10761
  largest force 62.1 meV/Å
point 14
DAV:   8    -0.326406345412E+03   -0.21737E-05   -0.43774E-06 11880   0.985E-03
   1 F= -.32640635E+03 E0= -.32640635E+03  d E =0.000000E+00
  in kB     -16.11853   -16.14560    -4.30387    -0.07066    -0.05176    -0.07048
  largest force 41.9 meV/Å
point 15
DAV:  24    -0.326406607844E+03    0.22171E-05   -0.10992E-06 12675   0.673E-03
   1 F= -.32640661E+03 E0= -.32640661E+03  d E =0.000000E+00
  in kB     -16.03367   -16.10540    -4.06239    -0.02724    -0.03399     0.00436
  largest force 42.1 meV/Å
point 16
DAV:   8    -0.326406744907E+03   -0.17197E-05   -0.15228E-05 19170   0.153E-02
   1 F= -.32640674E+03 E0= -.32640674E+03  d E =0.000000E+00
  in kB     -16.08568   -16.04316    -4.19274     0.02389     0.08186     0.06085
  largest force 43.7 meV/Å
point 17
DAV:  23    -0.326406914744E+03    0.23621E-05   -0.35896E-06 12795   0.755E-03
   1 F= -.32640691E+03 E0= -.32640691E+03  d E =0.000000E+00
  in kB     -16.13260   -16.10304    -3.92174    -0.01152     0.02870     0.04457
  largest force 46.2 meV/Å
point 18
DAV:   8    -0.326406943932E+03    0.15480E-05   -0.35528E-06 12030   0.956E-03
   1 F= -.32640694E+03 E0= -.32640694E+03  d E =0.000000E+00
  in kB     -16.09301   -16.05402    -3.81526    -0.05288    -0.03081    -0.02353
  largest force 23.4 meV/Å
point 19
DAV:  26    -0.326405876692E+03    0.11788E-05   -0.83284E-06 12270   0.857E-03
   1 F= -.32640588E+03 E0= -.32640588E+03  d E =0.000000E+00
  in kB     -16.17144   -16.34318    -4.29867    -0.13245    -0.10544     0.01287
  largest force 145.5 meV/Å
point 20
DAV:  18    -0.326406907027E+03    0.24059E-05   -0.20202E-06 12120   0.652E-03
   1 F= -.32640691E+03 E0= -.32640691E+03  d E =0.000000E+00
  in kB     -16.12093   -16.10560    -4.11968    -0.01472    -0.01693     0.01036
  largest force 25.5 meV/Å
point 21
DAV:  41    -0.326406882391E+03   -0.52554E-06   -0.39997E-06 12600   0.811E-03
   1 F= -.32640688E+03 E0= -.32640688E+03  d E =0.000000E+00
  in kB     -16.10836   -16.09381    -4.08932    -0.01526    -0.01532     0.01044
  largest force 26.2 meV/Å
point 22
DAV:   6    -0.326406891930E+03   -0.23031E-05   -0.22657E-05 18540   0.267E-02
   1 F= -.32640689E+03 E0= -.32640689E+03  d E =0.000000E+00
  in kB     -16.10002   -16.10519    -4.10910    -0.02415    -0.00167     0.01318
  largest force 2.3 meV/Å
```

The last point's cell, positions and forces are:

```
  volume of cell :      672.55
      direct lattice vectors                 reciprocal lattice vectors
     4.155825887  0.000967481 -0.000900742     0.240628765 -0.000003231  0.012489140
     0.000548824  4.155581533 -0.009499153    -0.000053495  0.240666923  0.011684346
    -2.021523506 -1.891383394 38.948287152     0.000005552  0.000058697  0.025678209

 POSITION                                       TOTAL-FORCE (eV/Angst)
 -----------------------------------------------------------------------------------
     -0.46709     -1.36321     38.87949        -0.000158      0.000060      0.000093
      1.61108      0.71299     38.87423         0.000079     -0.000020      0.000064
      1.55553      2.60884      2.06108         0.000065     -0.000012     -0.000249
     -0.46704     -1.38989     35.16651         0.000013     -0.000374     -0.000352
      3.63433      2.61068      3.63885        -0.000115     -0.000129     -0.000088
      1.61063     -1.36926     36.74489        -0.000102      0.000068      0.000201
      1.60786      0.70971     35.16130        -0.000232      0.000405     -0.000215
      1.55239      0.53498      3.64409         0.000125      0.000076     -0.000082
      1.63071      2.83499     12.36875         0.000723     -0.000321     -0.000951
     -0.50744      0.97480     21.04444         0.000741      0.000612      0.000423
      3.13451      0.42492     17.71263        -0.000014      0.000240     -0.000839
      1.18021     -1.09321     22.96174        -0.000398      0.000233      0.000178
      1.06339      3.01222     19.51203        -0.000389      0.000125      0.000047
      1.09764      2.78587     12.88429        -0.000598      0.000377      0.000661
     -0.96822      0.42093     21.22706        -0.000677     -0.000508      0.000010
      1.56308      2.48414     19.35718         0.000588     -0.000459      0.000023
      1.56538      2.49783     22.65926         0.000496     -0.000614      0.000145
     -0.47913      0.92781     17.78215         0.000084     -0.000237      0.000346
     -0.80008      0.41585     24.69200        -0.000468     -0.000128     -0.000120
      1.60300      2.53468     15.94616        -0.000038      0.000509     -0.000744
      1.14307      2.46542      9.31439        -0.000220      0.000323      0.000311
      1.56945      2.50942     25.97458         0.000021      0.000110      0.000278
      3.12539      0.60214     14.14274        -0.000722     -0.000034     -0.000693
      1.49509     -1.06895     29.81634         0.000066     -0.000062     -0.000178
     -0.49473      1.00193     27.65235         0.000271      0.000253     -0.000093
      3.20919      0.81783     10.73287        -0.000368     -0.000200     -0.001039
      1.81292      2.86342      5.67751        -0.001328     -0.001413     -0.000798
      1.36016     -1.06904     26.40349        -0.000107     -0.000057     -0.000020
     -0.48022      0.83535     14.58492         0.000625      0.000052      0.000266
      1.64003     -1.17222     33.41008        -0.000572     -0.000665     -0.000055
      1.71069      2.90415      9.11912        -0.000057     -0.000330     -0.000919
     -0.52621      0.50103     31.45755         0.000011      0.000671     -0.000360
      3.24468      0.81422      7.55762         0.000307     -0.000603     -0.000431
      1.59544      2.52313     29.33226        -0.000076     -0.000038      0.000262
      1.26927      2.35919      5.75610         0.000977      0.001270     -0.000101
     -0.65157      0.41657     28.08292        -0.000392     -0.000519      0.000049
     -0.38953      0.51913     11.12552         0.000672      0.000177      0.000331
      1.55951      2.50765     32.83228         0.000460      0.000353      0.000872
      1.03709      2.96348     16.16613         0.000183     -0.000621      0.000627
     -0.48626      0.96683     30.87887        -0.000005     -0.000373      0.000840
     -0.37502      0.33951      7.76184        -0.000433      0.000637      0.000009
     -0.51562      0.98382     24.30603         0.000362      0.000114      0.000445
      3.63253      0.53712      4.89058         0.000117     -0.000128      0.000322
     -0.46890      0.69587     33.91483        -0.000064     -0.000074     -0.000287
     -0.46737      0.70693     35.39771         0.000298      0.000801      0.000214
      3.63381      0.53514      3.40643        -0.000682      0.000253     -0.001457
      1.55463      2.60468      0.07253         0.000025     -0.000402      0.002099
      1.55490      0.53073      1.91336        -0.000659     -0.000693     -0.001735
      1.61048      0.70841     36.89190         0.000772     -0.001348      0.000536
      3.63319      2.60888      1.90815         0.000368      0.001022     -0.001242
     -0.46750     -1.37069     36.89716         0.000070      0.001881      0.001091
      1.61062     -1.36544     38.73350         0.000358     -0.000258      0.002303
 -----------------------------------------------------------------------------------
    total drift:                                0.002965     -0.000039      0.000227
```

The stress that the unstrained cell keeps does work on any strain, which would favour one sign. So the strain energy is the energy less V₀ σ₀:ε, where ε is the whole strain of the relaxed cell. Together, the points are:

| misfit (%) | energy (meV/atom) | strain energy (meV/atom) | mean tension in the plane (GPa) | strain along the normal (%) | space group |
| --- | --- | --- | --- | --- | --- |
| -2.0 | 2.27 | 2.28 | -1.551 | 1.04 | P1 |
| 0.0 | 0.00 | 0.00 | 0.000 | 0.00 | P1 |
| 2.0 | 2.02 | 2.01 | 1.214 | -0.20 | P1 |

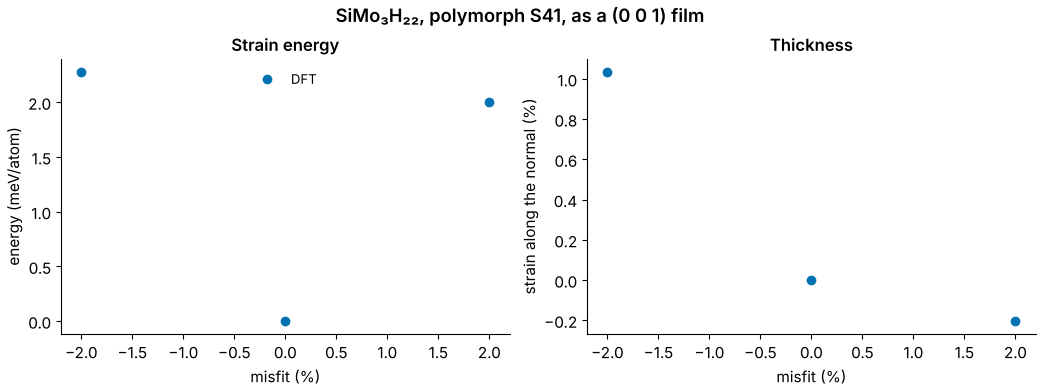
The strain energy of polymorph S41 when its (0 0 1) plane is stretched or squeezed equally in all directions (left), and its strain along the normal (right).

No elastic tensor was obtained for this structure, so its mechanical stability is untested.

Too few pressures are left for a fit.

### Runs that are left out

The relaxation at 2 GPa is left out, since its atoms were still moving when it stopped, with a force of 366 meV/Å. Its last point was:

```
DAV:  22    -0.325958010708E+03    0.43122E-06   -0.10500E-05 12030   0.102E-02
   1 F= -.32595801E+03 E0= -.32595801E+03  d E =0.000000E+00
  in kB      14.35320    13.98277    11.81925    -1.05089     0.21926     0.16472
```

The last point's cell, positions and forces are:

```
  volume of cell :      498.49
      direct lattice vectors                 reciprocal lattice vectors
     4.016806651  0.002277868 -0.105808559     0.249566531  0.000369064  0.023262233
     0.001137138  4.011996720 -0.075851581     0.000366683  0.249617123  0.019294180
    -2.890994059 -2.396056122 31.053753597     0.000851237  0.000610970  0.032328615

 POSITION                                       TOTAL-FORCE (eV/Angst)
 -----------------------------------------------------------------------------------
      1.69524      0.37590      0.08702        -0.001295     -0.005260     -0.001008
      3.70671      2.38033     -0.00404        -0.001626     -0.002094      0.001005
      1.75823      2.42061      2.27408        -0.002125     -0.002402     -0.000296
     -1.30157     -2.11032     27.34727         0.008009     -0.007822      0.013893
     -0.21385      2.45068      3.89376        -0.007931      0.000283     -0.005056
      0.75286     -2.06084     28.86751        -0.003612     -0.011219     -0.001114
      0.70294     -0.07499     27.25719         0.005754     -0.007015      0.011520
      1.81305      0.43716      3.87930        -0.006424      0.000337     -0.006236
      1.76972      2.59631      9.39745         0.073897      0.017674     -0.063706
     -0.97420      0.80327     16.55015        -0.137775     -0.161289      0.018534
      2.59310      0.15265     13.82665        -0.125589     -0.105747     -0.048388
      0.50336     -1.32464     18.02951         0.061345     -0.089247     -0.034771
      0.60678      2.70426     15.25619        -0.047266      0.044273      0.016067
      1.22752      2.45355      9.88247        -0.034060     -0.017734      0.029078
     -1.44925      0.23088     16.63020         0.137223      0.165225     -0.029543
      1.09042      2.17807     15.06122         0.048767     -0.044112     -0.025509
      0.91695      2.12278     17.69426        -0.062046      0.091284      0.036995
     -0.86151      0.58672     14.12538         0.127601      0.104503      0.042619
     -1.44927     -0.03787     19.30231         0.122027      0.297713     -0.170190
      1.12824      2.15950     12.35408        -0.008518      0.000513     -0.009384
     -0.36536      2.28394      7.38623         0.114952      0.126323     -0.101161
      0.92672      1.82362     20.34199         0.079167     -0.151826     -0.066083
      2.56249      0.21978     11.17280        -0.015454     -0.008560     -0.009048
      0.63856     -0.70494     23.34600        -0.026689      0.102286      0.047469
     -1.10098      0.37215     21.44390        -0.036788     -0.116061      0.076527
     -0.69987      0.64949      8.99223         0.091155     -0.015694      0.056388
      2.13226      2.66002      5.57202        -0.086448     -0.053921     -0.037816
      0.59949      2.40539     20.65693        -0.083976      0.140178      0.084915
     -0.97872      0.61868     11.68129        -0.007240      0.009136     -0.011541
      0.66697     -1.93446     25.99425         0.013792     -0.166413     -0.225848
      0.09639      2.74893      7.02400        -0.138805     -0.128009      0.097819
     -1.38556      0.91043     24.26798         0.015175      0.063617     -0.050280
      1.42646      0.68001      7.09039        -0.168579      0.116233     -0.035786
      0.83372     -1.36248     23.06763         0.023697     -0.057965     -0.017830
      1.59261      2.31077      5.19357         0.083195      0.057444      0.053121
     -1.35045     -0.18906     21.86569         0.032958      0.098843     -0.068239
     -0.00941      0.41666      9.13832        -0.054064      0.018162     -0.025769
      0.69841      1.68921     25.27612        -0.014086      0.147129      0.221632
      0.55930      2.60502     12.52872        -0.000741      0.001166     -0.014483
     -1.27337      1.39012     23.70982        -0.005664     -0.023710      0.039347
      2.05799      0.33842      7.25817         0.169659     -0.109897      0.035170
     -1.18217      0.57073     18.94940        -0.124071     -0.296232      0.175483
     -0.17277      0.46556      5.24056        -0.006449      0.002003     -0.014025
     -1.33850     -0.14131     26.00671         0.004829     -0.002653      0.016848
     -1.29768     -0.08305     27.48723         0.023543     -0.010956     -0.005712
     -0.21939      0.43479      3.75578        -0.001177      0.001968      0.014018
      1.70110      2.38241      0.17683        -0.000609     -0.002485      0.005273
      1.75222      0.41110      2.14484        -0.003219     -0.001960      0.015737
      0.75579     -0.05422     28.99205        -0.011454      0.003195     -0.019629
      3.76222      2.41693      2.05337        -0.013261     -0.000135      0.012247
     -1.25199     -2.06226     29.08275         0.001310     -0.006890     -0.017567
      3.70071      0.37162     -0.09344        -0.001015     -0.002182     -0.005687
 -----------------------------------------------------------------------------------
    total drift:                                0.000327     -0.002011     -0.000295
```

The relaxation at 5 GPa is left out, since its atoms were still moving when it stopped, with a force of 249 meV/Å. Its last point was:

```
DAV:  19    -0.325052257945E+03    0.22147E-05   -0.12348E-05 12470   0.162E-02
   1 F= -.32505226E+03 E0= -.32505226E+03  d E =0.000000E+00
  in kB      46.26120    46.63588    40.74249     0.03409    -0.43551     0.48835
```

The last point's cell, positions and forces are:

```
  volume of cell :      436.16
      direct lattice vectors                 reciprocal lattice vectors
     3.960506651  0.000451072 -0.114844782     0.253268069  0.000678212  0.026733295
     0.000178308  3.961244814 -0.102184382     0.000666716  0.253064614  0.023986143
    -2.943620746 -2.641850740 27.954536367     0.001042931  0.000927833  0.035969875

 POSITION                                       TOTAL-FORCE (eV/Angst)
 -----------------------------------------------------------------------------------
      1.67838      0.33472     -0.02751        -0.009353      0.010811      0.005902
      3.65287      2.32576     -0.13524         0.012318     -0.022409      0.004919
      1.74206      2.37077      2.17572        -0.007433      0.005642      0.026836
     -1.37500      1.56419     24.03345         0.006916     -0.016107     -0.049570
     -0.18694      2.40559      3.77194        -0.009674     -0.001035      0.048166
      0.64922     -2.35445     25.62863        -0.005114     -0.017356     -0.022556
      0.59779     -0.41479     24.02918         0.003163     -0.013248     -0.052032
      1.78023      0.42655      3.76691        -0.013530      0.000678      0.048546
      1.86173      2.49419      8.59314         0.037136      0.008968     -0.064294
     -1.11051      0.50688     14.84781        -0.018358     -0.012662     -0.002591
     -1.25916     -0.01785     12.63914         0.048141      0.007182     -0.018547
      0.38335     -1.34797     16.34981         0.001110      0.011453      0.035407
      0.56099      2.43031     13.83248        -0.026129      0.031654      0.004376
      1.28424      2.32858      9.02871         0.038579     -0.013454     -0.085040
      2.36571     -0.01869     14.92215        -0.009541      0.008471     -0.007520
      1.06963      1.96847     13.55850         0.056361     -0.044658     -0.024477
      0.82950      2.09023     15.96708        -0.018609      0.027733      0.052034
     -0.69249      0.45561     12.69548         0.023235     -0.023469     -0.027886
     -1.53386      0.05561     17.34804        -0.109881     -0.161549      0.102746
      0.88978      2.04047     11.18811        -0.039775      0.009279     -0.058769
     -0.30755      2.09005      6.85354         0.018910      0.063034     -0.041877
      0.85044      1.29629     18.36999         0.042154     -0.073186      0.060881
      2.11988      0.20983     10.17804         0.015140      0.050727      0.003576
      0.68601     -0.45453     21.00683        -0.000036      0.118670      0.076037
     -1.08811     -0.30647     19.22893         0.109230      0.102672     -0.076985
     -0.49928      0.62015      8.35475        -0.072899      0.036057      0.067940
      2.16597      2.51078      5.00518         0.062769      0.006473      0.016852
      0.49973      1.86819     18.68312        -0.056265      0.012238      0.074730
      2.66219      0.65428     10.41871        -0.099135     -0.031493     -0.060616
      0.61468      1.56604     22.98586         0.008680     -0.019860      0.014181
     -0.01247      2.72779      6.60884        -0.029928     -0.050081      0.048905
     -1.40481      1.10717     21.39394        -0.005103      0.016149     -0.075265
      1.52208      0.66479      6.59095         0.045907      0.009549      0.069627
      0.69232     -1.11174     20.66990        -0.001463     -0.021071      0.023424
      1.47276      2.29922      5.14445        -0.083448     -0.024696      0.047002
     -1.46904     -0.82739     19.57866        -0.131535     -0.155802      0.056834
      0.15754      0.29007      8.41844         0.106853     -0.035821      0.037453
      0.56823      1.41380     22.26351        -0.000522     -0.002988     -0.099034
      0.35123      2.53089     11.33460        -0.011392      0.002945     -0.069766
     -1.32140      1.57855     20.82591        -0.007867     -0.012640     -0.020871
      2.00254      0.10970      6.70343        -0.014702      0.040949      0.036448
     -1.20925      0.66566     17.10190         0.101800      0.225649     -0.027669
     -0.18675      0.45354      5.13902         0.032090      0.003176      0.031506
     -1.41758     -0.47463     22.76729         0.013107      0.010534     -0.047668
     -1.37166     -0.41459     24.24333         0.007663     -0.018285     -0.051694
     -0.20205      0.42265      3.66071        -0.004591      0.001162      0.008081
      1.67845      2.32062      0.04013         0.002018     -0.003573      0.005674
      1.73394      0.38585      2.03692        -0.004198     -0.001868      0.009506
      0.65331     -0.37255     25.75763        -0.000041     -0.018602     -0.021575
      3.71549      2.36612      1.92777        -0.002843     -0.003109      0.010193
     -1.32653     -2.35506     25.86524         0.002861     -0.012793     -0.020508
      0.70956     -2.30448     27.75398        -0.002774     -0.010044     -0.000974
 -----------------------------------------------------------------------------------
    total drift:                                0.000835     -0.002881      0.003619
```

The relaxation at 10 GPa is left out, since its atoms were still moving when it stopped, with a force of 1357 meV/Å. Its last point was:

```
DAV:  21    -0.323407912828E+03   -0.89889E-07   -0.64620E-07  8865   0.414E-03
   1 F= -.32340791E+03 E0= -.32340791E+03  d E =0.000000E+00
  in kB      96.52238    92.33043    89.42395     0.34274    -0.68348     0.13179
```

The last point's cell, positions and forces are:

```
  volume of cell :      391.06
      direct lattice vectors                 reciprocal lattice vectors
     3.895864231 -0.000704201 -0.103308069     0.257432477  0.000819481  0.028278562
    -0.000980524  3.902947030 -0.104176885     0.000749016  0.256924033  0.026494897
    -2.832767322 -2.659031285 25.865011501     0.001031234  0.001038090  0.038881930

 POSITION                                       TOTAL-FORCE (eV/Angst)
 -----------------------------------------------------------------------------------
      1.65501      0.32944     -0.03194        -0.003595     -0.014526     -0.029250
      3.60082      2.28091     -0.13557        -0.000293     -0.015443     -0.022159
      1.71418      2.33421      2.21023         0.006780     -0.009787      0.038222
     -1.28030      1.48208     21.94162         0.004188     -0.009398     -0.099882
     -0.17985      2.36402      3.74123        -0.005020      0.000753      0.081392
      0.71004     -2.38740     23.51602        -0.003173     -0.019484     -0.059091
      0.67145     -0.47384     21.94521         0.002970     -0.023372     -0.105869
      1.73451      0.40916      3.73958         0.009406     -0.001695      0.093692
      1.86483      2.43841      7.98895         0.159028      0.040564     -0.168906
     -1.01968      0.38253     13.74895        -0.054895     -0.078138      0.014321
     -1.19665     -0.05830     11.68869         0.098372      0.019132     -0.038782
      0.41248     -1.27817     15.18717        -0.001429      0.044858      0.074862
      0.57986      2.34838     12.80262         0.038640     -0.038059     -0.017797
      1.27252      2.26552      8.39242        -0.045038     -0.028740     -0.061213
     -1.50551     -0.14168     13.93392         0.001409      0.001035     -0.014920
      1.07967      1.84387     12.59439         0.027685     -0.019440      0.000404
      0.84588      2.08557     14.81760        -0.027173      0.072208      0.106185
     -0.63898      0.42532     11.72502         0.053356     -0.038093     -0.050190
     -1.49766      0.18604     16.07063         0.014341      0.125443      0.015673
      0.88995      2.00341     10.36831        -0.094260      0.031153     -0.088862
     -0.29475      2.02428      6.44638         0.456884      1.209177     -0.381405
      0.89521      1.13915     17.03731        -0.303943      0.427765      0.344604
      2.02891      0.22433      9.40229         0.094414      0.135346      0.039632
      0.69145     -0.40937     19.39264        -0.010705     -0.060296     -0.072890
     -1.05463     -0.39773     17.73920         0.202609      0.266214     -0.143292
     -0.45814      0.57389      7.75304         0.166738     -0.055976      0.145712
      2.12970      2.45916      4.77499         0.215259      0.091875     -0.005617
      0.50883      1.73952     17.29050         0.254500     -0.522765     -0.108682
      2.60904      0.63458      9.62134        -0.274363     -0.104756     -0.118777
      0.66103      1.51794     21.07279        -0.003008     -0.118081     -0.338497
     -0.01952      2.72008      6.21753        -0.471094     -1.188840      0.453860
     -1.36657      1.07035     19.59204        -0.023874     -0.078611     -0.028213
      1.48555      0.64773      6.27308         0.213420     -0.126115      0.113911
      0.76296     -1.04724     19.01997        -0.020605      0.149798      0.097229
      1.47356      2.20149      4.96492        -0.264040     -0.065637      0.163655
     -1.38050     -0.98449     18.02114        -0.216981     -0.339011      0.049666
      0.21558      0.27412      7.84796        -0.101297      0.077354      0.062583
      0.61136      1.26094     20.37414         0.016950      0.117631      0.122625
      0.33515      2.48081     10.49425        -0.008925     -0.013835     -0.125007
     -1.24459      1.56913     19.06151         0.026110      0.042073     -0.105511
      1.98774      0.09673      6.30632        -0.126450      0.163549      0.060298
     -1.16389      0.80745     15.85067        -0.023278      0.058446      0.094492
     -0.18442      0.43743      5.07695         0.007012      0.013653      0.544205
     -1.30070     -0.50171     20.67936         0.008803     -0.055309     -0.171735
     -1.27280     -0.47112     22.14254         0.015184     -0.012214     -0.058059
     -0.19851      0.41025      3.63267        -0.017050     -0.003896     -0.281528
      1.65581      2.28144      0.02025         0.008629     -0.014033     -0.022374
      1.70646      0.37381      2.01567         0.019683      0.001144      0.024090
      0.71566     -0.43376     23.66816        -0.003130     -0.003250     -0.030205
      3.65708      2.32355      1.91415        -0.031253     -0.013328     -0.003814
     -1.23282     -2.38346     23.76923         0.009149     -0.016444     -0.007726
      0.76587     -2.33545     25.66464         0.003352     -0.000597      0.018939
 -----------------------------------------------------------------------------------
    total drift:                               -0.000063      0.001223      0.001409
```

### How far to trust it

These runs follow this polymorph alone, in its own cell and symmetry, so they would miss most transitions.
